# Adsorption of small molecules: KRbV3AgO9, polymorph F1

The nominal charges in KRbV3AgO9 are K +1, Rb +1, V +5, Ag +1 and O -2.

## Set-up

The slabs are cut from F1-1, the ordering of polymorph F1 that stands for the most weight at 300 K, 81%. Its indices are those of the surface energies.

The adsorption energy is E = E_both − E_slab − E_molecule, which is negative where the molecule binds. It bears on how the crystal takes to air, and on its use as a sensor or a catalyst.

The face is (1 1 −1), on its best cut. It is in a slab of 120 atoms whose surface cell is 10.00 by 12.82 Å at 82.6°, with one molecule in it. The sites are searched in PET-MAD, an open machine-learned potential trained on r²SCAN, with the D3 dispersion correction added. In each try the molecule is turned at random, lowered at a random place until it touches, and relaxed together with 31 of the slab's atoms. Those over 4 Å under the top are held. Water is also started split, as OH and H. A molecule counts as split if its own bonds have changed. After each try the molecule is taken away and the face relaxed again. If that lies over 0.05 eV under the clean face, the molecule has also set off a change of the face, and E_slab is the changed face's energy. A try doesn't count if it gains over 6 eV, if it only swaps an H with the slab, or if the molecule or a piece of it ends over 4.5 Å from the slab.

## The search

PET-MAD returned −946.6974 eV for the clean slab, and the following for the molecules alone.

| Molecule | Energy (eV) | Bonds (Å) |
| --- | --- | --- |
| H₂O | −15.3019 | O–H 0.96, O–H 0.96 |
| CO₂ | −24.7570 | C–O 1.16, C–O 1.16 |
| CO | −16.0395 | O–C 1.13 |
| NH₃ | −20.7768 | N–H 1.01, N–H 1.01, N–H 1.01 |

### H₂O

The contacts are the shortest distance from each of the molecule's elements to the slab, and name the molecule's atom first. The height is its mean above the face's outermost atom.

| Started | Ended | Energy (eV) | E_slab (eV) | Adsorption energy (eV) | Its bonds (Å) | Closest contacts (Å) | Height (Å) | Face's largest move (Å) | Counts |
| --- | --- | --- | --- | --- | --- | --- | --- | --- | --- |
| split | whole | −962.8388 | −946.6974 | −0.839 | O–H 0.96, O–H 0.98 | H–O 1.74, O–O 2.66 | 0.50 | 0.28 | yes |
| whole | whole | −962.8373 | −946.6974 | −0.838 | O–H 0.96, O–H 0.98 | H–O 1.77, O–O 2.68 | 0.54 | 0.29 | yes |
| split | whole | −962.8370 | −946.6974 | −0.838 | O–H 0.96, O–H 0.98 | H–O 1.73, O–O 2.66 | 0.52 | 0.33 | yes |
| whole | whole | −962.7862 | −946.6974 | −0.787 | O–H 0.96, O–H 0.98 | H–O 1.83, O–Ag 2.45 | 0.28 | 0.27 | yes |
| whole | whole | −962.7856 | −946.6974 | −0.786 | O–H 0.96, O–H 0.98 | H–O 1.84, O–Ag 2.46 | 0.32 | 0.28 | yes |
| split | whole | −962.7741 | −946.6974 | −0.775 | O–H 0.96, O–H 0.97 | H–O 2.07, O–Ag 2.46 | 0.37 | 0.23 | yes |
| split | whole | −962.7710 | −946.6974 | −0.772 | O–H 0.96, O–H 0.97 | H–O 2.24, O–Ag 2.49 | 0.43 | 0.21 | yes |
| whole | whole | −962.7532 | −946.6974 | −0.754 | O–H 0.96, O–H 0.98 | H–O 1.82, O–K 2.67 | 0.53 | 0.34 | yes |
| whole | whole | −962.7504 | −946.6974 | −0.751 | O–H 0.96, O–H 0.98 | H–O 1.83, O–K 2.69 | 0.52 | 0.31 | yes |
| whole | whole | −962.7404 | −946.6974 | −0.741 | O–H 0.97, O–H 0.98 | H–O 1.68, O–Ag 2.37 | 0.47 | 0.30 | yes |
| whole | whole | −962.7393 | −946.6974 | −0.740 | O–H 0.97, O–H 0.98 | H–O 1.70, O–Ag 2.34 | 0.45 | 0.38 | yes |
| split | whole | −962.7026 | −946.6974 | −0.703 | O–H 0.96, O–H 1.00 | H–O 1.57, O–Ag 2.34 | 1.07 | 0.51 | yes |
| whole | whole | −962.6559 | −946.6974 | −0.657 | O–H 0.96, O–H 0.98 | H–O 1.69, O–O 2.62 | 1.49 | 0.21 | yes |
| whole | whole | −962.6453 | −946.6974 | −0.646 | O–H 0.96, O–H 0.97 | H–O 2.13, O–O 3.00 | 0.33 | 0.27 | yes |
| whole | whole | −962.6400 | −946.6974 | −0.641 | O–H 0.96, O–H 0.96 | H–O 2.36, O–Rb 2.93 | 0.44 | 0.15 | yes |
| whole | whole | −962.6331 | −946.6974 | −0.634 | O–H 0.96, O–H 0.99 | H–O 1.66, O–Ag 2.28 | 1.41 | 0.59 | yes |
| split | whole | −962.6307 | −946.6974 | −0.631 | O–H 0.96, O–H 0.97 | H–O 2.15, O–Rb 2.92 | 0.43 | 0.16 | yes |
| whole | whole | −962.6301 | −946.6974 | −0.631 | O–H 0.96, O–H 0.97 | H–O 2.07, O–K 2.77 | 0.49 | 0.26 | yes |
| whole | whole | −962.6245 | −946.6974 | −0.625 | O–H 0.96, O–H 0.97 | H–O 2.12, O–Rb 2.85 | 0.44 | 0.15 | yes |
| split | whole | −962.6147 | −946.6974 | −0.615 | O–H 0.96, O–H 0.97 | H–O 2.13, O–K 2.67 | 0.56 | 0.15 | yes |
| whole | whole | −962.6137 | −946.6974 | −0.614 | O–H 0.96, O–H 0.97 | H–O 2.14, O–K 2.67 | 0.53 | 0.18 | yes |
| split | split | −962.0678 | −946.6974 | −0.068 | O–H 0.96 | H–O 0.97, O–V 1.91 | 0.13 | 0.87 | yes |
| split | split | −961.9376 | −946.6974 | 0.062 | O–H 0.96 | H–O 0.97, O–V 1.92 | 0.17 | 0.52 | yes |
| split | split | −961.9340 | −946.6974 | 0.065 | O–H 0.96 | H–O 0.97, O–V 1.88 | 0.36 | 0.56 | yes |
| split | split | −960.8185 | −946.6974 | 1.181 | O–H 0.96 | H–O 0.96, O–Ag 2.05 | 0.95 | 0.37 | yes, though still falling |
| split | split | −958.7411 | −946.6974 | 3.258 | H–H 0.75 | O–O 1.45, H–Ag 2.20 | 0.44 | 0.59 | yes |
| split | split | −957.2557 | −946.6974 | 4.744 | O–H 1.02 | O–O 1.44, H–V 1.83 | −0.24 | 0.33 | yes |
| split | split | −955.9869 | −946.6974 | 6.012 | O–H 0.99 | O–O 2.00, H–O 2.23 | 1.19 | 0.26 | yes, though still falling |

### CO₂

| Started | Ended | Energy (eV) | E_slab (eV) | Adsorption energy (eV) | Its bonds (Å) | Closest contacts (Å) | Height (Å) | Face's largest move (Å) | Counts |
| --- | --- | --- | --- | --- | --- | --- | --- | --- | --- |
| whole | whole | −971.9909 | −946.6974 | −0.537 | C–O 1.16, C–O 1.16 | C–O 2.87, O–O 3.06 | 1.11 | 0.15 | yes |
| whole | whole | −971.9804 | −946.6974 | −0.526 | C–O 1.15, C–O 1.17 | O–Ag 2.70, C–O 2.94 | 0.92 | 0.10 | yes |
| whole | whole | −971.9715 | −946.6974 | −0.517 | C–O 1.16, C–O 1.16 | C–O 2.96, O–O 3.07 | 0.86 | 0.10 | yes |
| whole | whole | −971.9663 | −946.6974 | −0.512 | C–O 1.16, C–O 1.16 | C–O 2.92, O–O 3.09 | 1.04 | 0.11 | yes |
| whole | whole | −971.9510 | −946.6974 | −0.497 | C–O 1.16, C–O 1.16 | O–Ag 2.78, C–Ag 3.13 | 1.40 | 0.12 | yes |
| whole | whole | −971.9338 | −946.6974 | −0.479 | C–O 1.15, C–O 1.17 | C–O 2.95, O–K 2.96 | 1.46 | 0.14 | yes |
| whole | whole | −971.9098 | −946.6974 | −0.455 | C–O 1.15, C–O 1.17 | O–K 2.90, C–O 2.98 | 1.29 | 0.16 | yes |
| whole | whole | −971.8961 | −946.6974 | −0.442 | C–O 1.15, C–O 1.17 | O–Ag 2.66, C–O 2.81 | 1.22 | 0.17 | yes |
| whole | whole | −971.8928 | −946.6974 | −0.438 | C–O 1.15, C–O 1.17 | O–Ag 2.65, C–O 2.86 | 1.27 | 0.20 | yes |
| whole | whole | −971.8906 | −946.6974 | −0.436 | C–O 1.15, C–O 1.17 | O–K 2.77, C–Ag 3.57 | 1.59 | 0.09 | yes |
| whole | whole | −971.8601 | −946.6974 | −0.406 | C–O 1.15, C–O 1.16 | O–K 2.80, C–O 3.06 | 1.32 | 0.08 | yes |
| whole | whole | −971.8328 | −946.6974 | −0.378 | C–O 1.16, C–O 1.17 | O–Ag 2.59, C–O 2.89 | 2.36 | 0.12 | yes |
| whole | whole | −971.8275 | −946.6974 | −0.373 | C–O 1.15, C–O 1.16 | O–K 2.82, C–O 2.86 | 2.08 | 0.12 | yes |
| whole | whole | −971.8250 | −946.6974 | −0.371 | C–O 1.16, C–O 1.16 | O–O 2.98, C–O 3.52 | 1.25 | 0.08 | yes |

### CO

| Started | Ended | Energy (eV) | E_slab (eV) | Adsorption energy (eV) | Its bonds (Å) | Closest contacts (Å) | Height (Å) | Face's largest move (Å) | Counts |
| --- | --- | --- | --- | --- | --- | --- | --- | --- | --- |
| whole | whole | −963.4226 | −946.6974 | −0.686 | O–C 1.13 | C–Ag 2.04, O–O 3.12 | 1.50 | 0.46 | yes |
| whole | whole | −963.4101 | −946.6974 | −0.673 | O–C 1.13 | C–Ag 2.05, O–O 3.03 | 1.59 | 0.41 | yes |
| whole | whole | −963.3695 | −946.6974 | −0.633 | O–C 1.13 | C–Ag 2.03, O–O 3.07 | 1.30 | 0.49 | yes |
| whole | whole | −963.3577 | −946.6974 | −0.621 | O–C 1.12 | C–Ag 2.05, O–Ag 3.17 | 1.78 | 0.55 | yes |
| whole | whole | −963.1251 | −946.6974 | −0.388 | O–C 1.13 | C–Ag 2.23, O–Ag 3.14 | 1.04 | 0.22 | yes |
| whole | whole | −963.1247 | −946.6974 | −0.388 | O–C 1.13 | C–Ag 2.22, O–Ag 3.13 | 1.05 | 0.23 | yes |
| whole | whole | −963.0032 | −946.6974 | −0.266 | O–C 1.12 | C–O 3.21, O–O 3.48 | 1.31 | 0.10 | yes |
| whole | whole | −962.9867 | −946.6974 | −0.250 | O–C 1.12 | C–O 2.88, O–Ag 3.05 | 1.27 | 0.09 | yes |
| whole | whole | −962.9729 | −946.6974 | −0.236 | O–C 1.12 | C–O 2.97, O–O 3.33 | 1.71 | 0.08 | yes |
| whole | whole | −962.9459 | −946.6974 | −0.209 | O–C 1.13 | C–O 3.12, O–O 3.30 | 0.94 | 0.06 | yes |
| whole | whole | −962.9287 | −946.6974 | −0.192 | O–C 1.13 | C–O 3.15, O–O 3.20 | 1.12 | 0.07 | yes |
| whole | whole | −962.9094 | −946.6974 | −0.173 | O–C 1.13 | O–O 3.21, C–O 3.45 | 1.09 | 0.06 | yes |
| whole | whole | −962.8867 | −946.6974 | −0.150 | O–C 1.13 | C–O 2.90, O–O 3.15 | 2.07 | 0.05 | yes |
| whole | whole | −962.8837 | −946.6974 | −0.147 | O–C 1.13 | C–O 3.04, O–O 3.33 | 1.36 | 0.07 | yes |

### NH₃

| Started | Ended | Energy (eV) | E_slab (eV) | Adsorption energy (eV) | Its bonds (Å) | Closest contacts (Å) | Height (Å) | Face's largest move (Å) | Counts |
| --- | --- | --- | --- | --- | --- | --- | --- | --- | --- |
| whole | whole | −968.4155 | −946.6974 | −0.941 | N–H 1.01, N–H 1.01, N–H 1.02 | H–O 2.05, N–Ag 2.27 | 0.61 | 0.54 | yes |
| whole | whole | −968.3567 | −946.6974 | −0.883 | N–H 1.01, N–H 1.01, N–H 1.02 | H–O 2.03, N–Ag 2.23 | 0.90 | 0.41 | yes |
| whole | whole | −968.3495 | −946.6974 | −0.875 | N–H 1.01, N–H 1.01, N–H 1.02 | H–O 2.01, N–Ag 2.21 | 1.61 | 0.65 | yes |
| whole | whole | −968.3439 | −946.6974 | −0.870 | N–H 1.01, N–H 1.01, N–H 1.02 | H–O 2.08, N–Ag 2.22 | 1.45 | 0.51 | yes |
| whole | whole | −968.1414 | −946.6974 | −0.667 | N–H 1.01, N–H 1.02, N–H 1.02 | H–O 2.27, N–K 2.96 | 0.99 | 0.20 | yes |
| whole | whole | −968.0744 | −946.6974 | −0.600 | N–H 1.01, N–H 1.01, N–H 1.02 | H–O 2.75, N–K 2.88 | 0.76 | 0.13 | yes |
| whole | whole | −968.0394 | −946.6974 | −0.565 | N–H 1.01, N–H 1.01, N–H 1.02 | H–O 2.71, N–Rb 3.06 | 0.75 | 0.14 | yes |
| whole | whole | −968.0326 | −946.6974 | −0.558 | N–H 1.01, N–H 1.01, N–H 1.02 | H–O 2.40, N–O 3.03 | 0.51 | 0.20 | yes |
| whole | whole | −968.0263 | −946.6974 | −0.552 | N–H 1.01, N–H 1.01, N–H 1.02 | H–O 2.39, N–Rb 3.08 | 0.75 | 0.11 | yes |
| whole | whole | −968.0203 | −946.6974 | −0.546 | N–H 1.01, N–H 1.02, N–H 1.02 | H–O 2.24, N–O 3.09 | 0.63 | 0.19 | yes |
| whole | whole | −968.0052 | −946.6974 | −0.531 | N–H 1.01, N–H 1.01, N–H 1.02 | H–O 2.32, N–K 2.82 | 1.64 | 0.24 | yes |
| whole | whole | −967.9828 | −946.6974 | −0.509 | N–H 1.01, N–H 1.01, N–H 1.02 | H–O 2.13, N–O 2.92 | 1.24 | 0.46 | yes |
| whole | whole | −967.9762 | −946.6974 | −0.502 | N–H 1.01, N–H 1.01, N–H 1.02 | H–O 2.05, N–K 2.85 | 1.85 | 0.18 | yes |
| whole | whole | −967.8674 | −946.6974 | −0.393 | N–H 1.01, N–H 1.01, N–H 1.01 | H–O 2.39, N–K 3.12 | 0.66 | 0.10 | yes |

For the most strongly bound try, NH₃, E = −968.4155 − (−946.6974) − (−20.7768) = −0.941 eV. The whole search took 17 minutes on a machine with 60 CPU cores.

## Result

| Molecule | PET-MAD (eV) | Closest contacts (Å) |
| --- | --- | --- |
| NH₃ | −0.94 | H–O 2.05, N–Ag 2.27 |
| H₂O | −0.84 | H–O 1.74, O–O 2.66 |
| CO | −0.69 | C–Ag 2.04, O–O 3.12 |
| CO₂ | −0.54 | C–O 2.87, O–O 3.06 |
| H₂O, split | −0.07 | H–O 0.97, O–V 1.91 |

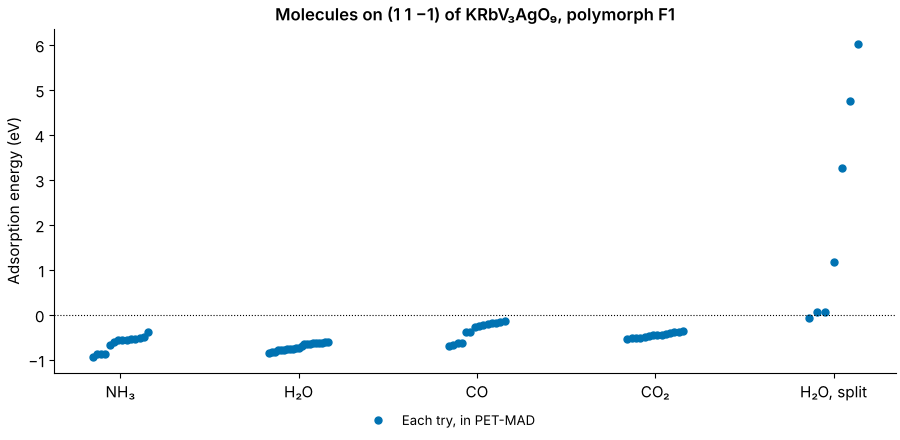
The adsorption energy at the end of each try that counts. Below zero the molecule is bound.

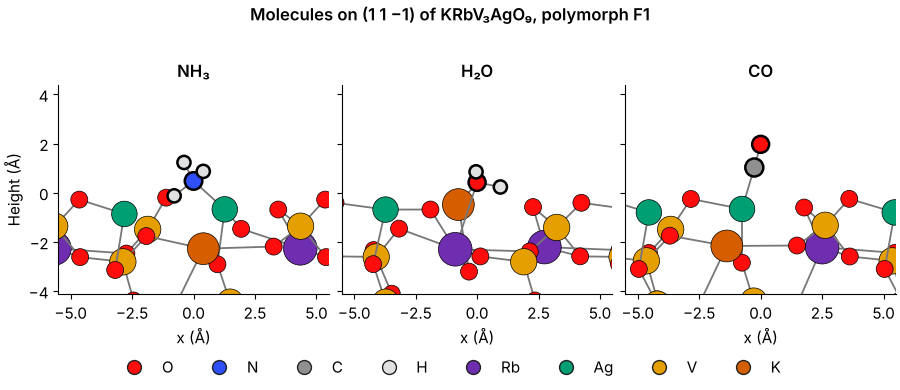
The geometries of the most strongly bound molecules in PET-MAD, seen along y, with a slice of the slab 7.2 Å deep. The molecule's atoms have heavy outlines and are drawn in front, and heights are from the face's outermost atom, which can lie outside the slice.

## Limits

These are static energies at 0 K for one molecule in each cell, with no zero-point energy or entropy. No barrier to splitting was calculated, and a search from random starts can miss the lowest site. Molecules with a spin, such as O₂, were left out, as PET-MAD has none. CO₂ was only started straight, and its lowest try stayed nearly so. Bent and bonded to the face, it might bind far more strongly. No try has a value in DFT, so these have no error bar.

## Warnings and later runs

These are from the report's output for this calculation, and apply here too.

PET-MAD usually overbinds CO₂. On other faces, DFT bound it more weakly in 95% of 257 checks, by a median of 0.15 eV, or 28%.
